# Thermoelectric transport: Sn4B6Pb5O18, polymorph F2

The bands are VASP's, in r²SCAN, with a Hubbard U where the polymorph has one.

The nominal charges in Sn4B6Pb5O18 are Sn +2, B +3, Pb +2 and O -2.

## Thermoelectric transport in Sn4B6Pb5O18 (F2)

The values are means over the orderings F2-1 (29%) and F2-6 (44%), by the shares that they stand for at 300 K. The other 26% of the polymorph is left out, and may differ. Each is treated as a perfect crystal, so the scattering by disorder among them is left out. The bands, and any rates of scattering, are those of the calculation of the carriers.

## Ordering F2-1

### From the bands alone

The Seebeck coefficient S is the mean entropy that a carrier takes with it, over its charge. It depends on how the time between collisions changes with energy, and not on its size, so with few carriers, all of one kind, the bands nearly settle it. Rigid bands are filled to each doping. Two simple models show how much it hangs on the scattering: one time for all carriers, and a rate in proportion to the density of states, as sound waves give. σ/τ is the conductivity for each second of that one time. A mean S is tr(σS)/tr σ, in which each direction counts by its conductivity, so off-diagonal terms can put it outside the three entries shown. The second model's rate can turn the sign of S, which is that model's doing and no prediction. Where heat excites about as many carriers as the doping gives, electrons and holes cancel in S, which then hangs on the gap and on the ratio of their times.

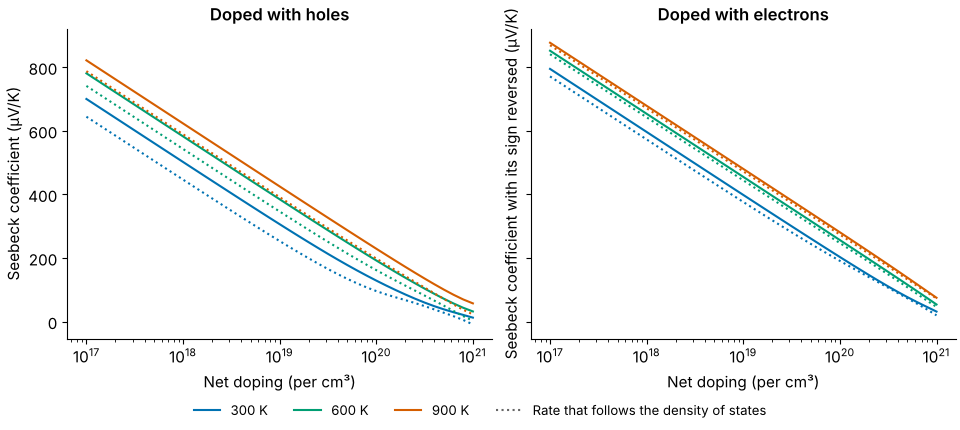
The Seebeck coefficient of ordering F2-1 of Sn4B6Pb5O18 (F2) from its bands alone, for grains side by side. Solid lines give every carrier the same time between collisions, and dotted ones a rate of scattering in proportion to the density of states.

With holes, BoltzTraP2's sums give the following, with S in μV/K:

| T (K) | Net doping per cm³ | Fermi level into the band (eV) | S xx | S yy | S zz | Mean S | Mean S in the second model | σ/τ (S/(m s)) |
| --- | --- | --- | --- | --- | --- | --- | --- | --- |
| 300 | 10¹⁷ | −0.147 | +712 | +704 | +658 | +700 | +645 | 2.50×10¹⁵ |
| 300 | 3×10¹⁷ | −0.119 | +618 | +610 | +563 | +606 | +550 | 7.51×10¹⁵ |
| 300 | 10¹⁸ | −0.087 | +514 | +506 | +460 | +502 | +447 | 2.50×10¹⁶ |
| 300 | 3×10¹⁸ | −0.058 | +420 | +412 | +365 | +408 | +353 | 7.48×10¹⁶ |
| 300 | 10¹⁹ | −0.025 | +319 | +311 | +262 | +306 | +253 | 2.48×10¹⁷ |
| 300 | 3×10¹⁹ | +0.009 | +229 | +221 | +169 | +217 | +169 | 7.28×10¹⁷ |
| 300 | 10²⁰ | +0.057 | +140 | +133 | +70 | +129 | +96 | 2.27×10¹⁸ |
| 300 | 3×10²⁰ | +0.133 | +70 | +62 | +3 | +63 | +51 | 5.99×10¹⁸ |
| 300 | 10²¹ | +0.320 | +26 | −6 | +30 | +13 | −9 | 1.40×10¹⁹ |
| 600 | 10¹⁷ | −0.351 | +796 | +781 | +719 | +781 | +741 | 2.16×10¹⁵ |
| 600 | 3×10¹⁷ | −0.294 | +701 | +686 | +624 | +686 | +647 | 6.48×10¹⁵ |
| 600 | 10¹⁸ | −0.232 | +597 | +583 | +520 | +583 | +543 | 2.16×10¹⁶ |
| 600 | 3×10¹⁸ | −0.175 | +503 | +488 | +426 | +488 | +449 | 6.47×10¹⁶ |
| 600 | 10¹⁹ | −0.111 | +399 | +385 | +322 | +385 | +346 | 2.15×10¹⁷ |
| 600 | 3×10¹⁹ | −0.050 | +306 | +291 | +228 | +292 | +255 | 6.37×10¹⁷ |
| 600 | 10²⁰ | +0.025 | +206 | +190 | +126 | +192 | +162 | 2.04×10¹⁸ |
| 600 | 3×10²⁰ | +0.121 | +121 | +101 | +49 | +108 | +86 | 5.57×10¹⁸ |
| 600 | 10²¹ | +0.311 | +54 | −5 | +99 | +32 | +3 | 1.31×10¹⁹ |
| 900 | 10¹⁷ | −0.574 | +840 | +813 | +771 | +822 | +788 | 1.91×10¹⁵ |
| 900 | 3×10¹⁷ | −0.489 | +745 | +718 | +677 | +727 | +693 | 5.73×10¹⁵ |
| 900 | 10¹⁸ | −0.395 | +641 | +614 | +573 | +623 | +589 | 1.91×10¹⁶ |
| 900 | 3×10¹⁸ | −0.310 | +547 | +520 | +479 | +529 | +495 | 5.72×10¹⁶ |
| 900 | 10¹⁹ | −0.215 | +443 | +416 | +375 | +425 | +392 | 1.90×10¹⁷ |
| 900 | 3×10¹⁹ | −0.127 | +349 | +321 | +282 | +331 | +298 | 5.65×10¹⁷ |
| 900 | 10²⁰ | −0.022 | +247 | +218 | +185 | +229 | +199 | 1.83×10¹⁸ |
| 900 | 3×10²⁰ | +0.096 | +159 | +122 | +118 | +140 | +111 | 5.04×10¹⁸ |
| 900 | 10²¹ | +0.298 | +79 | +9 | +151 | +57 | +23 | 1.24×10¹⁹ |

With four different tenths of the k-points left out of the fit, the mean S at 300 K and 10¹⁹ holes per cm³ is +306.6, +306.4, +306.5 and +306.7.

With electrons, BoltzTraP2's sums give the following, with S in μV/K:

| T (K) | Net doping per cm³ | Fermi level into the band (eV) | S xx | S yy | S zz | Mean S | Mean S in the second model | σ/τ (S/(m s)) |
| --- | --- | --- | --- | --- | --- | --- | --- | --- |
| 300 | 10¹⁷ | −0.177 | −794 | −764 | −814 | −795 | −771 | 3.53×10¹⁵ |
| 300 | 3×10¹⁷ | −0.149 | −699 | −670 | −719 | −700 | −677 | 1.06×10¹⁶ |
| 300 | 10¹⁸ | −0.118 | −596 | −566 | −616 | −597 | −573 | 3.53×10¹⁶ |
| 300 | 3×10¹⁸ | −0.089 | −501 | −472 | −521 | −502 | −479 | 1.06×10¹⁷ |
| 300 | 10¹⁹ | −0.057 | −398 | −369 | −417 | −399 | −376 | 3.53×10¹⁷ |
| 300 | 3×10¹⁹ | −0.027 | −304 | −276 | −322 | −305 | −285 | 1.06×10¹⁸ |
| 300 | 10²⁰ | +0.011 | −202 | −179 | −217 | −203 | −191 | 3.51×10¹⁸ |
| 300 | 3×10²⁰ | +0.061 | −114 | −102 | −123 | −115 | −110 | 1.04×10¹⁹ |
| 300 | 10²¹ | +0.183 | −34 | −44 | −34 | −32 | −20 | 3.21×10¹⁹ |
| 600 | 10¹⁷ | −0.402 | −853 | −844 | −861 | −852 | −841 | 3.38×10¹⁵ |
| 600 | 3×10¹⁷ | −0.345 | −759 | −749 | −767 | −757 | −746 | 1.01×10¹⁶ |
| 600 | 10¹⁸ | −0.283 | −655 | −645 | −663 | −654 | −643 | 3.38×10¹⁶ |
| 600 | 3×10¹⁸ | −0.226 | −560 | −551 | −568 | −559 | −548 | 1.01×10¹⁷ |
| 600 | 10¹⁹ | −0.163 | −456 | −447 | −464 | −455 | −444 | 3.38×10¹⁷ |
| 600 | 3×10¹⁹ | −0.104 | −362 | −353 | −369 | −361 | −350 | 1.01×10¹⁸ |
| 600 | 10²⁰ | −0.036 | −258 | −252 | −264 | −257 | −247 | 3.36×10¹⁸ |
| 600 | 3×10²⁰ | +0.040 | −163 | −163 | −166 | −161 | −153 | 9.87×10¹⁸ |
| 600 | 10²¹ | +0.177 | −62 | −74 | −50 | −54 | −46 | 2.84×10¹⁹ |
| 900 | 10¹⁷ | −0.641 | −882 | −883 | −880 | −877 | −870 | 3.11×10¹⁵ |
| 900 | 3×10¹⁷ | −0.556 | −787 | −788 | −785 | −783 | −775 | 9.32×10¹⁵ |
| 900 | 10¹⁸ | −0.462 | −684 | −684 | −681 | −679 | −671 | 3.11×10¹⁶ |
| 900 | 3×10¹⁸ | −0.377 | −589 | −590 | −586 | −584 | −576 | 9.32×10¹⁶ |
| 900 | 10¹⁹ | −0.283 | −485 | −486 | −483 | −480 | −473 | 3.10×10¹⁷ |
| 900 | 3×10¹⁹ | −0.196 | −390 | −392 | −387 | −385 | −378 | 9.29×10¹⁷ |
| 900 | 10²⁰ | −0.097 | −286 | −289 | −282 | −281 | −274 | 3.07×10¹⁸ |
| 900 | 3×10²⁰ | +0.006 | −191 | −196 | −184 | −184 | −178 | 8.91×10¹⁸ |
| 900 | 10²¹ | +0.167 | −86 | −95 | −66 | −75 | −73 | 2.50×10¹⁹ |

With four different tenths of the k-points left out of the fit, the mean S at 300 K and 10¹⁹ electrons per cm³ is −399.0, −398.8, −399.1 and −398.2.

## Ordering F2-6

### From the bands alone

The Seebeck coefficient S is the mean entropy that a carrier takes with it, over its charge. It depends on how the time between collisions changes with energy, and not on its size, so with few carriers, all of one kind, the bands nearly settle it. Rigid bands are filled to each doping. Two simple models show how much it hangs on the scattering: one time for all carriers, and a rate in proportion to the density of states, as sound waves give. σ/τ is the conductivity for each second of that one time. A mean S is tr(σS)/tr σ, in which each direction counts by its conductivity, so off-diagonal terms can put it outside the three entries shown. The second model's rate can turn the sign of S, which is that model's doing and no prediction. Where heat excites about as many carriers as the doping gives, electrons and holes cancel in S, which then hangs on the gap and on the ratio of their times.

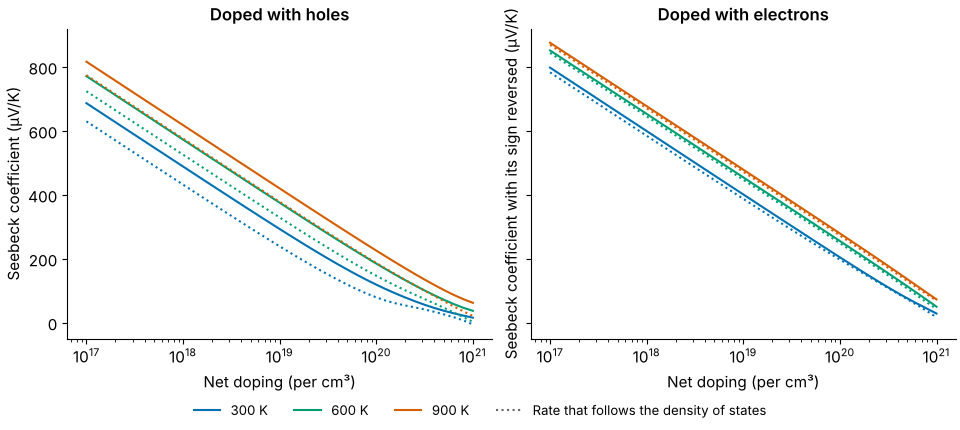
The Seebeck coefficient of ordering F2-6 of Sn4B6Pb5O18 (F2) from its bands alone, for grains side by side. Solid lines give every carrier the same time between collisions, and dotted ones a rate of scattering in proportion to the density of states.

With holes, BoltzTraP2's sums give the following, with S in μV/K:

| T (K) | Net doping per cm³ | Fermi level into the band (eV) | S xx | S yy | S zz | Mean S | Mean S in the second model | σ/τ (S/(m s)) |
| --- | --- | --- | --- | --- | --- | --- | --- | --- |
| 300 | 10¹⁷ | −0.143 | +697 | +691 | +661 | +687 | +630 | 2.74×10¹⁵ |
| 300 | 3×10¹⁷ | −0.115 | +602 | +597 | +567 | +592 | +536 | 8.23×10¹⁵ |
| 300 | 10¹⁸ | −0.083 | +498 | +493 | +463 | +489 | +432 | 2.74×10¹⁶ |
| 300 | 3×10¹⁸ | −0.054 | +405 | +399 | +369 | +395 | +339 | 8.20×10¹⁶ |
| 300 | 10¹⁹ | −0.021 | +303 | +298 | +266 | +293 | +239 | 2.71×10¹⁷ |
| 300 | 3×10¹⁹ | +0.014 | +216 | +210 | +174 | +205 | +155 | 7.97×10¹⁷ |
| 300 | 10²⁰ | +0.066 | +131 | +125 | +75 | +119 | +80 | 2.47×10¹⁸ |
| 300 | 3×10²⁰ | +0.144 | +68 | +62 | +2 | +59 | +43 | 6.24×10¹⁸ |
| 300 | 10²¹ | +0.332 | +25 | +4 | +43 | +16 | −5 | 1.44×10¹⁹ |
| 600 | 10¹⁷ | −0.344 | +786 | +776 | +721 | +771 | +724 | 2.33×10¹⁵ |
| 600 | 3×10¹⁷ | −0.287 | +692 | +681 | +626 | +677 | +630 | 7.00×10¹⁵ |
| 600 | 10¹⁸ | −0.225 | +588 | +577 | +522 | +573 | +526 | 2.33×10¹⁶ |
| 600 | 3×10¹⁸ | −0.167 | +494 | +483 | +428 | +479 | +432 | 6.99×10¹⁶ |
| 600 | 10¹⁹ | −0.104 | +391 | +380 | +324 | +376 | +329 | 2.32×10¹⁷ |
| 600 | 3×10¹⁹ | −0.042 | +298 | +287 | +230 | +283 | +238 | 6.85×10¹⁷ |
| 600 | 10²⁰ | +0.034 | +200 | +188 | +128 | +185 | +147 | 2.17×10¹⁸ |
| 600 | 3×10²⁰ | +0.131 | +118 | +103 | +48 | +105 | +77 | 5.79×10¹⁸ |
| 600 | 10²¹ | +0.321 | +54 | +9 | +114 | +37 | +3 | 1.37×10¹⁹ |
| 900 | 10¹⁷ | −0.566 | +834 | +813 | +773 | +817 | +774 | 2.03×10¹⁵ |
| 900 | 3×10¹⁷ | −0.481 | +739 | +718 | +679 | +722 | +680 | 6.09×10¹⁵ |
| 900 | 10¹⁸ | −0.387 | +636 | +615 | +575 | +618 | +576 | 2.03×10¹⁶ |
| 900 | 3×10¹⁸ | −0.301 | +541 | +520 | +480 | +524 | +482 | 6.08×10¹⁶ |
| 900 | 10¹⁹ | −0.207 | +438 | +416 | +377 | +420 | +378 | 2.02×10¹⁷ |
| 900 | 3×10¹⁹ | −0.118 | +344 | +322 | +284 | +327 | +286 | 5.99×10¹⁷ |
| 900 | 10²⁰ | −0.013 | +243 | +220 | +187 | +226 | +187 | 1.92×10¹⁸ |
| 900 | 3×10²⁰ | +0.106 | +156 | +127 | +120 | +139 | +104 | 5.24×10¹⁸ |
| 900 | 10²¹ | +0.305 | +80 | +23 | +153 | +62 | +22 | 1.29×10¹⁹ |

With four different tenths of the k-points left out of the fit, the mean S at 300 K and 10¹⁹ holes per cm³ is +293.6, +293.2, +293.0 and +293.2.

With electrons, BoltzTraP2's sums give the following, with S in μV/K:

| T (K) | Net doping per cm³ | Fermi level into the band (eV) | S xx | S yy | S zz | Mean S | Mean S in the second model | σ/τ (S/(m s)) |
| --- | --- | --- | --- | --- | --- | --- | --- | --- |
| 300 | 10¹⁷ | −0.180 | −801 | −786 | −796 | −798 | −783 | 3.54×10¹⁵ |
| 300 | 3×10¹⁷ | −0.152 | −707 | −692 | −701 | −703 | −689 | 1.06×10¹⁶ |
| 300 | 10¹⁸ | −0.121 | −603 | −588 | −598 | −600 | −585 | 3.54×10¹⁶ |
| 300 | 3×10¹⁸ | −0.092 | −508 | −493 | −503 | −505 | −491 | 1.06×10¹⁷ |
| 300 | 10¹⁹ | −0.060 | −405 | −390 | −399 | −401 | −388 | 3.54×10¹⁷ |
| 300 | 3×10¹⁹ | −0.030 | −310 | −296 | −305 | −307 | −295 | 1.06×10¹⁸ |
| 300 | 10²⁰ | +0.008 | −207 | −196 | −203 | −205 | −198 | 3.54×10¹⁸ |
| 300 | 3×10²⁰ | +0.058 | −115 | −110 | −114 | −115 | −112 | 1.06×10¹⁹ |
| 300 | 10²¹ | +0.183 | −29 | −40 | −32 | −29 | −17 | 3.27×10¹⁹ |
| 600 | 10¹⁷ | −0.404 | −854 | −852 | −852 | −852 | −844 | 3.44×10¹⁵ |
| 600 | 3×10¹⁷ | −0.348 | −759 | −757 | −757 | −757 | −749 | 1.03×10¹⁶ |
| 600 | 10¹⁸ | −0.285 | −655 | −654 | −653 | −653 | −646 | 3.44×10¹⁶ |
| 600 | 3×10¹⁸ | −0.228 | −561 | −559 | −559 | −559 | −551 | 1.03×10¹⁷ |
| 600 | 10¹⁹ | −0.165 | −457 | −455 | −455 | −455 | −447 | 3.43×10¹⁷ |
| 600 | 3×10¹⁹ | −0.107 | −362 | −361 | −360 | −360 | −353 | 1.03×10¹⁸ |
| 600 | 10²⁰ | −0.038 | −258 | −258 | −256 | −256 | −249 | 3.42×10¹⁸ |
| 600 | 3×10²⁰ | +0.038 | −161 | −165 | −160 | −159 | −153 | 1.01×10¹⁹ |
| 600 | 10²¹ | +0.177 | −57 | −67 | −49 | −50 | −43 | 2.87×10¹⁹ |
| 900 | 10¹⁷ | −0.643 | −881 | −884 | −874 | −876 | −869 | 3.17×10¹⁵ |
| 900 | 3×10¹⁷ | −0.558 | −786 | −789 | −780 | −781 | −775 | 9.51×10¹⁵ |
| 900 | 10¹⁸ | −0.465 | −682 | −685 | −676 | −678 | −671 | 3.17×10¹⁶ |
| 900 | 3×10¹⁸ | −0.379 | −588 | −591 | −581 | −583 | −576 | 9.51×10¹⁶ |
| 900 | 10¹⁹ | −0.285 | −484 | −487 | −477 | −479 | −473 | 3.17×10¹⁷ |
| 900 | 3×10¹⁹ | −0.198 | −389 | −392 | −382 | −384 | −378 | 9.48×10¹⁷ |
| 900 | 10²⁰ | −0.099 | −285 | −289 | −278 | −279 | −273 | 3.13×10¹⁸ |
| 900 | 3×10²⁰ | +0.004 | −188 | −194 | −180 | −182 | −176 | 9.10×10¹⁸ |
| 900 | 10²¹ | +0.167 | −85 | −89 | −65 | −73 | −69 | 2.54×10¹⁹ |

With four different tenths of the k-points left out of the fit, the mean S at 300 K and 10¹⁹ electrons per cm³ is −402.8, −402.1, −400.8 and −401.7.

### Limits

The error bar on a Seebeck coefficient from the bands alone is its largest change when a tenth of the k-points is left out of the fit. That covers the sampling alone, and not the functional or the model. Along (0.01, 0.97, −0.22) the electrons' mass is over 3, so their motion that way would be by hopping, and band transport's values along it aren't to be believed. The cell of F2-6 in which the permittivities were calculated couldn't be matched to this one, so they aren't used, and this cell may not be a minimum in that calculation's method. Spin–orbit coupling is left out of F2-1 and F2-6, though heavy elements make up much of a band edge in the run that relaxed the cell, so that side's mass is uncertain. No power factor of F2-1 is given. It would need the elastic constants of this cell from DFT. The bands are taken as rigid, and as they are at 0 K. Whether the crystal can be doped so far, or survives these temperatures, isn't decided here.
